# The orderings of Cs16ScGaFeCoH28 on framework F1

The nominal charges in Cs16ScGaFeCoH28 are Cs +1, Sc +3, Ga +3, Fe +3, Co +3 and H -1. This lists ways in which its elements can be arranged on one framework, each relaxed, atoms and cell together. These energies come from a learned interatomic potential, not from DFT, and are for static structures at zero pressure.

Framework F1 was taken from state S1. In its cell of 48 atoms, Sc, Fe, Co and Ga share sites, which gives 24 arrangements. With the shared sites taken as alike it has space group P1, and 1 symmetry operations map the cell on itself. Symmetry leaves 24 distinct ones, and all were relaxed. In 4 the atoms left the framework as they relaxed.

The mean cell, in Å and degrees: a 10.974, b 11.431, c 11.134, α 108.7, β 117.5, γ 98.7
Its other atoms, in fractional coordinates:
Cs 0.345 0.370 0.641
Cs 0.993 0.356 0.233
Cs 0.901 0.573 0.525
Cs 0.968 0.599 0.022
Cs 0.366 0.704 0.348
Cs 0.657 0.610 0.137
Cs 0.660 0.627 0.691
Cs 0.424 0.355 0.233
Cs 0.064 0.347 0.773
Cs 0.380 0.826 0.063
Cs 0.069 0.988 0.056
Cs 0.573 0.149 0.880
Cs 0.765 0.976 0.651
Cs 0.705 0.154 0.310
Cs 0.304 0.766 0.665
Cs 0.041 0.951 0.388
H 0.263 0.906 0.282
H 0.825 0.806 0.033
H 0.023 0.656 0.334
H 0.516 0.967 0.401
H 0.048 0.737 0.847
H 0.319 0.509 0.450
H 0.651 0.415 0.796
H 0.312 0.547 0.053
H 0.564 0.337 0.523
H 0.275 0.097 0.382
H 0.516 0.179 0.614
H 0.805 0.420 0.686
H 0.119 0.148 0.908
H 0.807 0.286 0.827
H 0.047 0.939 0.660
H 0.723 0.182 0.575
H 0.313 0.025 0.913
H 0.652 0.673 0.431
H 0.689 0.365 0.193
H 0.414 0.094 0.297
H 0.566 0.952 0.989
H 0.247 0.162 0.754
H 0.678 0.894 0.850
H 0.039 0.361 0.509
H 0.555 0.726 0.903
H 0.838 0.039 0.122
H 0.397 0.971 0.529
H 0.713 0.887 0.175
The shared sites:
1 0.408 0.045 0.421
2 0.697 0.885 0.012
3 0.671 0.297 0.662
4 0.180 0.063 0.810

Each line gives the elements on the shared sites in that order, the space group before relaxing if it isn't P1, the number of arrangements that symmetry makes the same as this one, the relaxed volume in Å³/atom, and the energy in meV per atom above the lowest state of Cs16ScGaFeCoH28 that the search found. 

Ga Co Fe Sc, ×1, 23.06, +46.3, left the framework
Fe Sc Co Ga, ×1, 22.99, +24.8
Co Sc Fe Ga, ×1, 23.10, +25.0
Ga Fe Co Sc, ×1, 23.21, +45.8, left the framework
Fe Co Sc Ga, ×1, 22.44, +16.3
Co Fe Sc Ga, ×1, 22.41, +14.2
Sc Ga Co Fe, ×1, 22.60, +56.1
Sc Co Ga Fe, ×1, 22.70, +54.3
Fe Ga Sc Co, ×1, 22.61, +73.3
Ga Sc Co Fe, ×1, 23.56, +58.2
Ga Co Sc Fe, ×1, 23.66, +65.7
Fe Sc Ga Co, ×1, 24.05, +61.0
Fe Ga Co Sc, ×1, 22.55, +62.5
Co Fe Ga Sc, ×1, 23.57, +43.1, left the framework
Sc Co Fe Ga, ×1, 22.46, +1.9
Fe Co Ga Sc, ×1, 23.63, +44.1, left the framework
Sc Fe Co Ga, ×1, 22.46, 0.0
Co Ga Fe Sc, ×1, 22.72, +62.2
Sc Fe Ga Co, ×1, 22.67, +59.4
Co Ga Sc Fe, ×1, 22.69, +65.5
Ga Sc Fe Co, ×1, 23.64, +62.8
Ga Fe Sc Co, ×1, 23.61, +75.5
Sc Ga Fe Co, ×1, 22.67, +64.0
Co Sc Ga Fe, ×1, 24.09, +53.3

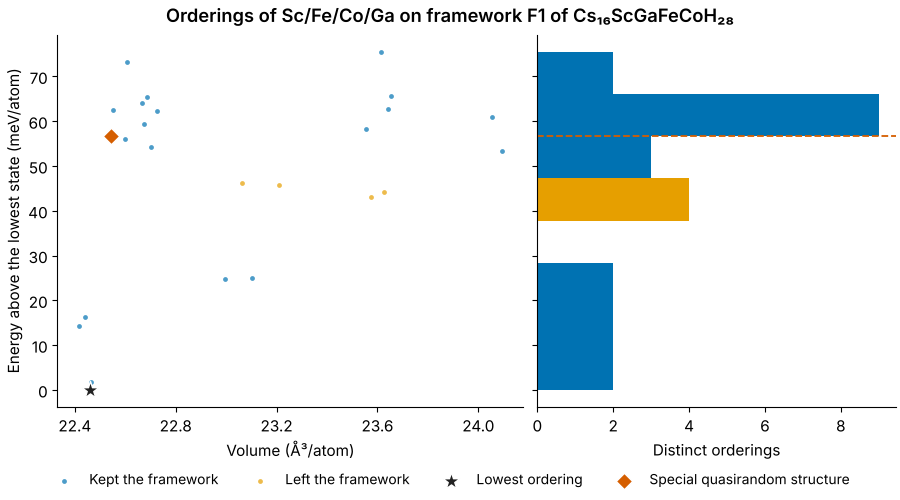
The 24 distinct orderings of Sc/Fe/Co/Ga in the 48-atom cell of framework F1 lie from 0.0 to +75.5 meV/atom once relaxed. The special quasirandom structure lies at +56.7. The mean over all arrangements is +47.3. In 4 the atoms left the framework.
